# The statistical mechanics of Ca9Ge4Kr5O27

The nominal charges in Ca9Ge4Kr5O27 are Ca +2, Ge +4, Kr +4 and O -2. This works out the orderings within each of its polymorphs, which polymorph is lowest at each temperature, and whether it would split into other compounds. These energies come from a learned interatomic potential, not from DFT, and are for static structures at zero pressure. Heights are in meV per atom above the lowest state that the search found. A structure is given by its space group, its conventional cell in Å and degrees, and one atom of each site, with its Wyckoff position and fractional coordinates. Wave vectors and meshes refer to the primitive cell that was calculated, which isn't always the one printed. An atom's neighbours are those within 1.2 times the distance of its nearest, with each distance scaled by the two atoms' covalent radii, and any within the sum of those radii.

## Exchanges

The energy in eV to exchange two atoms and relax, from the cheapest to the dearest exchange tried:
In S1, in a cell of 45 atoms: Ca with Ge, 3.33 to 8.73; Ca with Kr, 0.83 to 5.43; Ge with Kr, 6.86 to 13.57.
In S2, in a cell of 45 atoms: Ca with Ge, 0.79 to 8.73; Ca with Kr, 0.54 to 5.73; Ge with Kr, 9.41 to 13.89.
In S3, in a cell of 45 atoms: Ca with Ge, 3.04 to 8.26; Ca with Kr, 0.36 to 5.33; Ge with Kr, 10.23 to 14.96.
In S4, in a cell of 45 atoms: Ca with Ge, 3.39 to 8.71; Ca with Kr, 0.41 to 5.46; Ge with Kr, 10.85 to 13.53.
In S5, in a cell of 45 atoms: Ca with Ge, 3.34 to 8.22; Ca with Kr, 0.05 to 5.35; Ge with Kr, 10.22 to 14.97.
In S6, in a cell of 45 atoms: Ca with Ge, 3.30 to 8.70; Ca with Kr, 0.88 to 7.88; Ge with Kr, 6.85 to 12.87.
In S8, in a cell of 45 atoms: Ca with Ge, 2.80 to 8.77; Ca with Kr, 0.87 to 6.23; Ge with Kr, 6.88 to 11.90.
In S9, in a cell of 45 atoms: Ca with Ge, 2.45 to 7.82; Ca with Kr, 0.16 to 6.36; Ge with Kr, 6.83 to 13.00.
In S10, in a cell of 45 atoms: Ca with Ge, 2.29 to 8.89; Ca with Kr, 0.03 to 5.01; Ge with Kr, 7.28 to 16.32.
In S11, in a cell of 45 atoms: Ca with Ge, 2.12 to 8.68; Ca with Kr, 1.13 to 6.52; Ge with Kr, 9.22 to 12.40.
In S13, in a cell of 45 atoms: Ca with Ge, 0.78 to 8.76; Ca with Kr, 1.94 to 6.05; Ge with Kr, 6.82 to 13.79.
In S14, in a cell of 45 atoms: Ca with Ge, 2.74 to 8.71; Ca with Kr, 0.36 to 7.57; Ge with Kr, 6.91 to 13.46.
In S5313, in a cell of 45 atoms: Ca with Ge, -1.92 to 1.68; Ca with Kr, -5.63 to 1.58; Ge with Kr, -2.78 to 5.86.

## Framework F1

Framework F1 was taken from state S1. In its cell of 45 atoms, Ge and Kr share sites, which gives 126 arrangements. With the shared sites taken as alike it has space group P1, and 1 symmetry operations map the cell on itself. Symmetry leaves 126 distinct ones, and all were relaxed. In 122 the atoms left the framework as they relaxed. Most random orderings don't keep this framework.

At 300 K, kT = 0.02585 eV. For F1, the 10 largest terms g exp(−ΔE/kT), with ΔE in eV for the cell of 45 atoms above its lowest ordering, and g the number of arrangements that an ordering stands for:
1 × exp(−0.0000/0.02585) = 1
1 × exp(−6.8681/0.02585) = 4.181e-116
1 × exp(−10.2945/0.02585) = 1.15e-173
1 × exp(−10.3007/0.02585) = 9.025e-174
1 × exp(−10.7797/0.02585) = 8.122e-182
1 × exp(−10.9168/0.02585) = 4.039e-184
1 × exp(−10.9183/0.02585) = 3.807e-184
1 × exp(−10.9350/0.02585) = 1.992e-184
1 × exp(−10.9547/0.02585) = 9.31e-185
1 × exp(−11.4212/0.02585) = 1.355e-192
The other 116 orderings add 0.
Z = 1, so F = −kT ln Z = 0.0000 eV for the cell, or 0.00 meV/atom. The mean ΔE is 0.0000 eV, so S = ln Z + ⟨ΔE⟩/kT = 0.000 + 0.000 = 0.000 k for the cell, against ln 126 = 4.836 k for a random arrangement.

At 900 K, kT = 0.07756 eV. For F1, the 10 largest terms g exp(−ΔE/kT), with ΔE in eV for the cell of 45 atoms above its lowest ordering, and g the number of arrangements that an ordering stands for:
1 × exp(−0.0000/0.07756) = 1
1 × exp(−6.8681/0.07756) = 3.471e-39
1 × exp(−10.2945/0.07756) = 2.257e-58
1 × exp(−10.3007/0.07756) = 2.082e-58
1 × exp(−10.7797/0.07756) = 4.331e-61
1 × exp(−10.9168/0.07756) = 7.392e-62
1 × exp(−10.9183/0.07756) = 7.247e-62
1 × exp(−10.9350/0.07756) = 5.84e-62
1 × exp(−10.9547/0.07756) = 4.532e-62
1 × exp(−11.4212/0.07756) = 1.107e-64
The other 116 orderings add 0.
Z = 1, so F = −kT ln Z = 0.0000 eV for the cell, or 0.00 meV/atom. The mean ΔE is 0.0000 eV, so S = ln Z + ⟨ΔE⟩/kT = 0.000 + 0.000 = 0.000 k for the cell, against ln 126 = 4.836 k for a random arrangement.

For F1 against temperature: the mean energy and the free energy of the arrangements (meV/atom above the lowest state, without vibrations), their entropy and heat capacity (k per atom), the lowest ordering's share, and the Warren–Cowley parameters of nearest shared sites (Ge-Kr), which are negative where unlike neighbours are commoner than by chance. Where the atoms' sizes differ much, that shell can miss the longer bonds, and since the parameters are normalised by the overall composition they can then pass their usual bounds. An ordering's symmetry copies count as arrangements here. A random arrangement's entropy is 0.107 k per atom.
100 K: E 0.0, F 0.0, S 0.000, C 0.000, lowest 100%, α 1.00
200 K: E 0.0, F 0.0, S 0.000, C 0.000, lowest 100%, α 1.00
300 K: E 0.0, F 0.0, S 0.000, C 0.000, lowest 100%, α 1.00
450 K: E 0.0, F 0.0, S 0.000, C 0.000, lowest 100%, α 1.00
600 K: E 0.0, F 0.0, S 0.000, C 0.000, lowest 100%, α 1.00
750 K: E 0.0, F 0.0, S 0.000, C 0.000, lowest 100%, α 1.00
900 K: E 0.0, F 0.0, S 0.000, C 0.000, lowest 100%, α 1.00
1050 K: E 0.0, F 0.0, S 0.000, C 0.000, lowest 100%, α 1.00
1200 K: E 0.0, F 0.0, S 0.000, C 0.000, lowest 100%, α 1.00
1500 K: E 0.0, F 0.0, S 0.000, C 0.000, lowest 100%, α 1.00
1800 K: E 0.0, F 0.0, S 0.000, C 0.000, lowest 100%, α 1.00

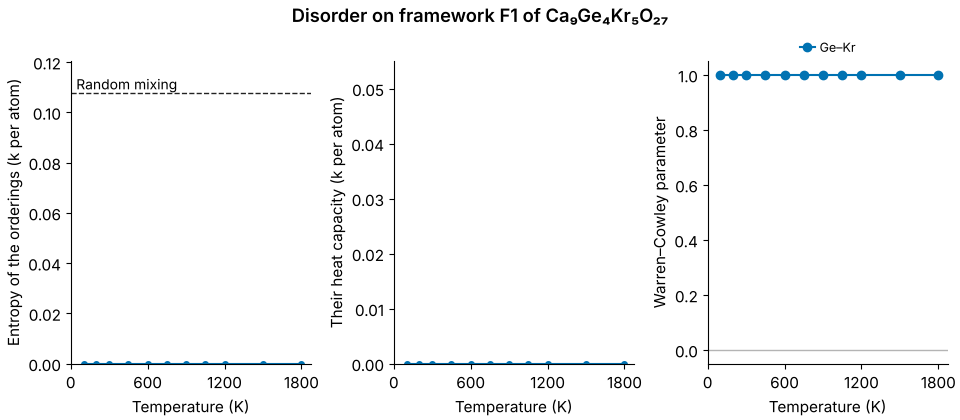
The orderings of framework F1 in equilibrium, without vibrations. Their entropy is 0.000 k per atom at 300 K and 0.000 at 900 K, against 0.107 for random mixing. A negative Warren–Cowley parameter means that unlike neighbours are commoner than by chance.

The lowest ordering of F1:
P1; a 5.785, b 8.298, c 17.643, α 92.9, β 99.1, γ 91.3
Ca 0.876 0.040 0.237
Ca 0.190 0.773 0.389
Ca 0.491 0.138 0.339
Ca 0.174 0.114 0.502
Ca 0.151 0.398 0.177
Ca 0.677 0.584 0.286
Ca 0.711 0.438 0.474
Ca 0.693 0.745 0.089
Ca 0.146 0.056 0.063
Ge 0.288 0.831 0.204
Ge 0.088 0.341 0.373
Ge 0.700 0.851 0.425
Ge 0.644 0.315 0.145
Kr 0.073 0.561 0.973
Kr 0.535 0.772 0.800
Kr 0.010 0.487 0.747
Kr 0.060 0.098 0.850
Kr 0.488 0.160 0.677
O 0.586 0.985 0.972
O 0.755 0.872 0.329
O 0.354 0.309 0.433
O 0.610 0.289 0.241
O 0.032 0.864 0.139
O 0.515 0.914 0.163
O 0.503 0.560 0.595
O 0.887 0.259 0.571
O 0.232 0.931 0.288
O 0.547 0.353 0.927
O 0.368 0.286 0.089
O 0.324 0.629 0.221
O 0.573 0.354 0.860
O 0.473 0.975 0.446
O 0.974 0.873 0.481
O 0.029 0.902 0.666
O 0.413 0.894 0.993
O 0.767 0.515 0.151
O 0.844 0.831 0.646
O 0.053 0.369 0.561
O 0.793 0.912 0.986
O 0.559 0.656 0.415
O 0.986 0.535 0.377
O 0.873 0.195 0.123
O 0.135 0.265 0.283
O 0.876 0.223 0.408
O 0.361 0.664 0.592
Ca has 5 to 7 O at 2.19–2.73 Å (uncounted ones from 2.73); Ge has 4 O at 1.72–1.79 Å; O–O contacts of 1.20–1.35 Å.
Volume 18.55 Å³/atom. Energy 0.0 meV/atom.

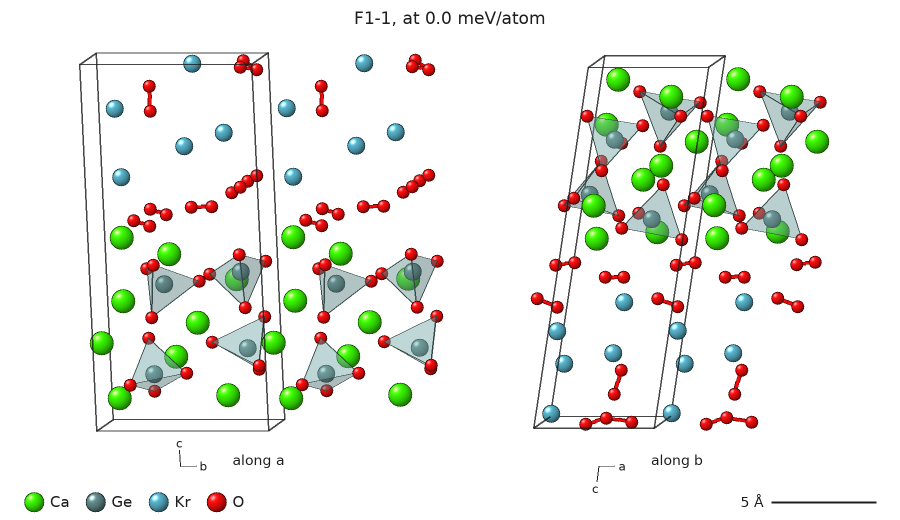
F1-1, at 0.0 meV/atom, seen along a (left) and along b (right), with its conventional cell outlined. Polyhedra are drawn round Ge, and the bonds of Ca are left out.

The special quasirandom structure of F1, relaxed:
P1; a 5.648, b 8.063, c 19.048, α 97.2, β 94.6, γ 99.5
Ca 0.895 0.939 0.250
Ca 0.131 0.712 0.373
Ca 0.579 0.134 0.353
Ca 0.169 0.061 0.485
Ca 0.095 0.294 0.191
Ca 0.663 0.460 0.276
Ca 0.716 0.483 0.482
Ca 0.007 0.828 0.035
Ca 0.545 0.097 0.125
Ge 0.524 0.563 0.095
Ge 0.148 0.301 0.375
Ge 0.651 0.792 0.413
Ge 0.487 0.592 0.938
Kr 0.300 0.694 0.208
Kr 0.430 0.876 0.776
Kr 0.963 0.169 0.904
Kr 0.043 0.424 0.752
Kr 0.483 0.211 0.636
O 0.476 0.940 0.955
O 0.733 0.758 0.325
O 0.376 0.285 0.442
O 0.746 0.185 0.237
O 0.123 0.012 0.150
O 0.624 0.761 0.152
O 0.489 0.636 0.590
O 0.908 0.265 0.521
O 0.265 0.922 0.300
O 0.224 0.599 0.063
O 0.492 0.398 0.146
O 0.032 0.582 0.244
O 0.197 0.589 0.984
O 0.482 0.949 0.435
O 0.918 0.794 0.468
O 0.946 0.974 0.634
O 0.358 0.987 0.016
O 0.675 0.548 0.020
O 0.927 0.848 0.663
O 0.005 0.409 0.564
O 0.630 0.822 0.975
O 0.453 0.605 0.417
O 0.924 0.431 0.380
O 0.950 0.079 0.100
O 0.306 0.312 0.299
O 0.977 0.093 0.373
O 0.358 0.738 0.586
Ca has 5 to 7 O at 2.26–2.66 Å; Ge has 3 or 4 O at 1.72–1.92 Å; Kr has 0 or 2 O at 1.85–2.21 Å; O–O contacts of 1.20–1.53 Å.
Volume 18.77 Å³/atom. Energy +263.8 meV/atom.

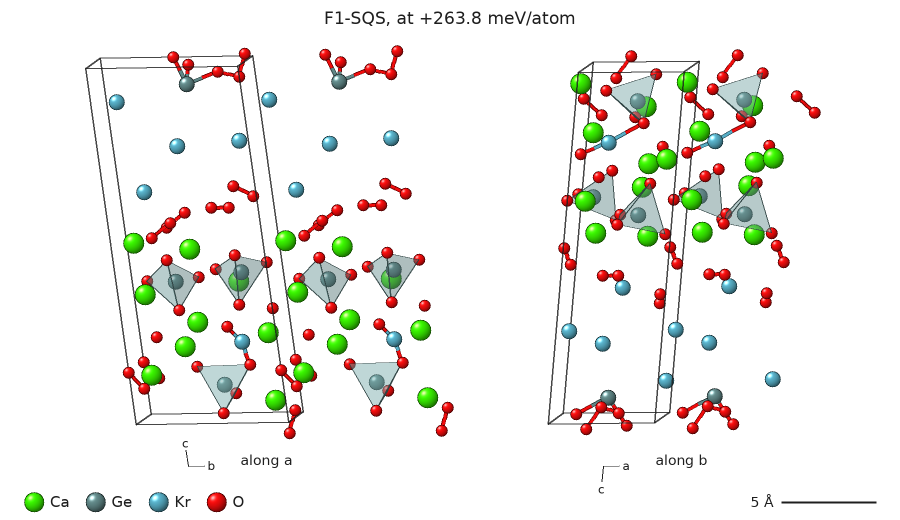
F1-SQS, at +263.8 meV/atom, seen along a (left) and along b (right), with its conventional cell outlined. Polyhedra are drawn round Ge where four to nine neighbours enclose it, and the bonds of Ca are left out.

## Competing phases

62 phases of these elements were relaxed in the same potential. They are known or predicted structures, some with an element swapped. The lowest mixture of them with the composition Ca9Ge4Kr5O27, by shares of the atoms, with formation energies in eV per atom:
0.6222 of Ca2GeO4 (Pnma), -2.9006
0.1111 of Kr (Fm-3m), -0.0001
0.0667 of CaO2 (C2/c), -2.2191
0.2000 of O2 (R-3m), -0.0002
The mixture's formation energy is -1.9528 and that of the lowest state of Ca9Ge4Kr5O27 is -1.8256 eV per atom, so the crystal lies 127.2 meV/atom above the mixture at 0 K, without zero-point energy. At 0 K in this potential, Ca9Ge4Kr5O27 is unstable against decomposition into Ca2GeO4, Kr, CaO2 and O2. A competing phase that the list lacks would raise that height.

Other phases, with the space group that each started in, its formation energy in eV per atom and its height in meV per atom above that mixture's plane:
Kr (P63/mmc) 0.000, 0
O2 (P41212) 0.001, +1
CaO2 (C2/c) -2.214, +5
Ca5Ge3O11 (P-1) -2.824, +32
Ca2GeO4 (P21/c) -2.855, +45
Ca3GeO5 (P63mc) -2.946, +49
CaO (Fm-3m) -3.267, +62
CaO2 (Cmcm) -2.151, +68
Ca5Ge2O10 (P21/c) -2.704, +76
CaGeO3 (I41/a) -2.649, +80
CaO2 (I4/mmm) -2.136, +83
CaGeO3 (P-1) -2.636, +93
CaGeO3 (C2/c) -2.636, +94
CaGeO3 (P-1) -2.627, +103
Ca2GeO4 (I4/mmm) -2.792, +108
CaO (Cmcm) -3.207, +121
Ca2Ge3O8 (C2/m) -2.477, +160
CaGe2O5 (P-1) -2.408, +172
CaGe2O5 (C2/c) -2.407, +172
CaGe2O5 (Pbam) -2.406, +173
Ca2Ge7O16 (P-4b2) -2.248, +242
CaGe4O9 (C2) -2.191, +281
GeO2 (Pnnm) -1.967, +363
GeO2 (P42/mnm) -1.967, +363
GeO2 (Pbcn) -1.948, +382
GeO2 (P3121) -1.905, +424
Ca3GeO (Pnma) -1.700, +3692
Ca3GeO (Imma) -1.700, +3692
Ca3GeO (Pm-3m) -1.698, +3694
Ca6Ge2O (P21/c) -1.094, +4897
Ca2Ge (Fm-3m) -0.648, +6120
Ca2Ge (Pnma) -0.647, +6120
Ca5Ge3 (I4/mcm) -0.659, +6123
Ca5Ge3 (P4/ncc) -0.659, +6123
CaGe (Cmcm) -0.678, +6146
Ca7Ge6 (Pnma) -0.658, +6152
Ca5Ge4 (Pnma) -0.637, +6168
Ca2Ge (P63/mmc) -0.586, +6182
Ca3Ge4 (P63/m) -0.581, +6266
Ca3Ge4 (P42/mnm) -0.546, +6301
Ca3Ge5 (P-62m) -0.490, +6375
CaGe2 (R-3m) -0.502, +6376
Ca3Ge5 (Cmcm) -0.483, +6382
CaGe2 (R-3m) -0.492, +6387
CaGe2 (P63mc) -0.492, +6387
CaGe2 (C2/m) -0.468, +6411
Ca3Ge8 (P-1) -0.344, +6555
Ca (Fm-3m) 0.000, +6657
Ca (P63/mmc) 0.002, +6659
Ca (Im-3m) 0.017, +6674
Ge (Fd-3m) 0.000, +6989
Ge (P63/mmc) 0.008, +6997
Ge (P63/mmc) 0.018, +7007

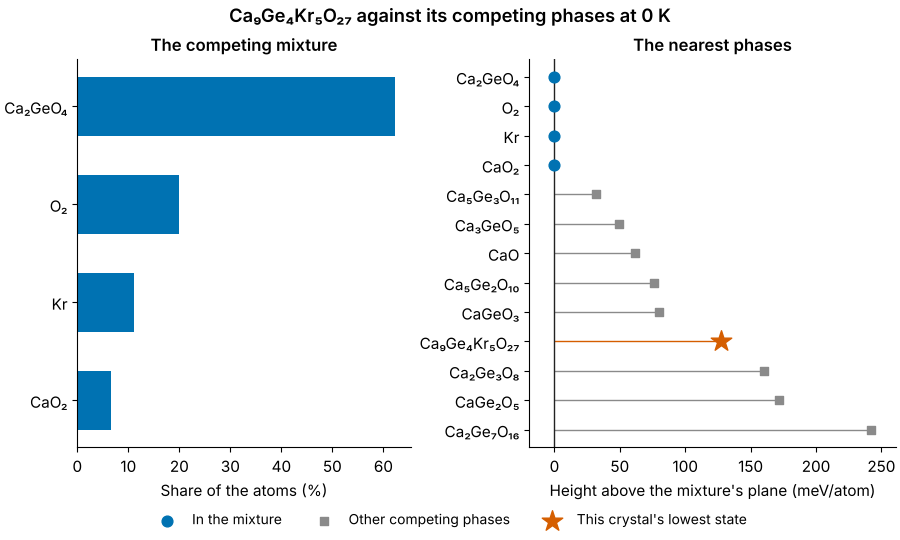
At 0 K the lowest state of Ca9Ge4Kr5O27 lies 127.2 meV/atom above the lowest mixture of the competing phases that were tried, which by shares of the atoms is 62% Ca2GeO4, 20% O2, 11% Kr and 6.7% CaO2. On the right, the lowest form of each nearby phase is set against a plane through the mixture's energies.

## The polymorphs against temperature

A polymorph is one ordered structure, or one framework with all its orderings, and states of nearly the same structure count as one. Its free energy is its static energy, with the free energy of its own orderings if it has any, plus harmonic vibrations, which for a framework are interpolated between those of up to three orderings. The symmetry copies of a framework's lowest ordering don't count as entropy in it, though some may remain where its symmetry wasn't found. Polymorphs don't mix: at each temperature the crystal takes the one of lowest free energy. The harmonic estimate flatters floppy frameworks, above all when hot, and knows nothing of melting. Orderings are worked out for only a few frameworks at most, so any other polymorph has no entropy of mixing, and its free energy is an upper bound.

The polymorphs in order of free energy at 300 K, with the space group (at a tolerance of its own, so it can differ from the other tables') and the volume in Å³/atom of the lowest state, and the energy in meV per atom above the products: static, and then the free energy at 100, 300, 600 and 900 K:
S53, P1, 20.16: +129.4; +130.1, +172.3, +238.0, +300.7
S48, P1, 19.80: +129.3; +130.0, +172.4, +238.2, +301.1
S66, P1, 19.80: +129.8; +130.4, +172.7, +238.4, +301.1
S18, P1, 19.37: +128.4; +129.6, +172.9, +240.1, +304.4
S36, P1, 19.48: +128.9; +129.9, +172.9, +239.8, +303.6
S71, P1, 19.76: +129.9; +130.6, +173.2, +239.3, +302.5
S74, P1, 19.26: +130.0; +130.7, +173.2, +239.4, +302.6
S27, P1, 19.25: +128.7; +129.9, +173.3, +240.6, +305.0
S16, P1, 19.10: +128.4; +129.7, +173.4, +241.1, +305.9
S50, P1, 19.49: +129.4; +130.4, +173.5, +240.3, +304.3
S32, P1, 19.41: +128.8; +130.0, +173.5, +240.9, +305.4
S5, P1, 18.99: +127.8; +129.4, +173.6, +242.1, +307.6
S72, P1, 19.97: +129.9; +130.8, +173.6, +240.1, +303.6
S68, P1, 19.55: +129.8; +130.7, +173.6, +240.2, +303.9
S3, P1, 19.07: +127.7; +129.4, +173.7, +242.4, +308.1
S81, P1, 19.96: +130.4; +131.2, +173.8, +239.9, +303.1
S85, P1, 19.92: +130.6; +131.3, +173.8, +239.8, +302.8
S80, P1, 19.58: +130.4; +131.2, +173.8, +240.0, +303.2
S2, P1, 19.22: +127.7; +129.4, +173.8, +242.7, +308.6
F1, P1, 18.55: +127.2; +129.1, +174.0, +243.6, +310.2 (orderings of one framework)
S9, P1, 19.15: +128.2; +129.8, +174.0, +242.5, +308.1
S15, P1, 19.13: +128.3; +129.9, +174.0, +242.4, +307.9
S19, P1, 18.90: +128.4; +130.0, +174.1, +242.5, +308.0
S4, P1, 18.73: +127.8; +129.6, +174.2, +243.3, +309.6
S8, P1, 18.86: +128.2; +130.1, +174.8, +244.2, +310.7
S6, P1, 19.24: +128.0; +130.1, +175.1, +245.0, +311.9

Would Ca9Ge4Kr5O27 split into other compounds? At each temperature in K, its lowest polymorph, that polymorph's free energy in meV per atom above the products', so that it splits where this is positive, and the reaction:
0 (static): S1, +127.2; Ca9Ge4Kr5O27 → 4 Ca2GeO4 + 5 Kr + CaO2 + 9 O (as solid O2)
100: F1, +129.1; 2 Ca9Ge4Kr5O27 → 8 Ca2GeO4 + 10 Kr + 2 CaO2 + 9 O2 (gas)
200: S48, +149.4; Ca9Ge4Kr5O27 → CaO + 4 Ca2GeO4 + 5 Kr (gas) + 5 O2 (gas)
300: S53, +172.3; Ca9Ge4Kr5O27 → CaO + 4 Ca2GeO4 + 5 Kr (gas) + 5 O2 (gas)
450: S53, +205.7; Ca9Ge4Kr5O27 → CaO + 4 Ca2GeO4 + 5 Kr (gas) + 5 O2 (gas)
600: S53, +238.0; Ca9Ge4Kr5O27 → CaO + 4 Ca2GeO4 + 5 Kr (gas) + 5 O2 (gas)
750: S53, +269.7; Ca9Ge4Kr5O27 → CaO + 4 Ca2GeO4 + 5 Kr (gas) + 5 O2 (gas)
900: S53, +300.7; Ca9Ge4Kr5O27 → CaO + 4 Ca2GeO4 + 5 Kr (gas) + 5 O2 (gas)

In this potential, at 100 K Ca9Ge4Kr5O27 is unstable, and would split into Ca2GeO4, CaO2, Kr and O2 gas; at 200, 300, 450, 600, 750 and 900 K it is unstable, and would split into Ca2GeO4, CaO, Kr gas and O2 gas. The products are the lowest mixture of the competing phases at each temperature, as ordered harmonic solids or ideal gases at 1 bar. There are no liquids, so a temperature at which a gas appears is rough. They form no solid solutions, which flatters a hot crystal. Nothing here says how fast it would split. Among the products at 0 K, CaO2 came from a known structure with an element swapped. O2 had over 1% of imaginary modes in a small supercell.

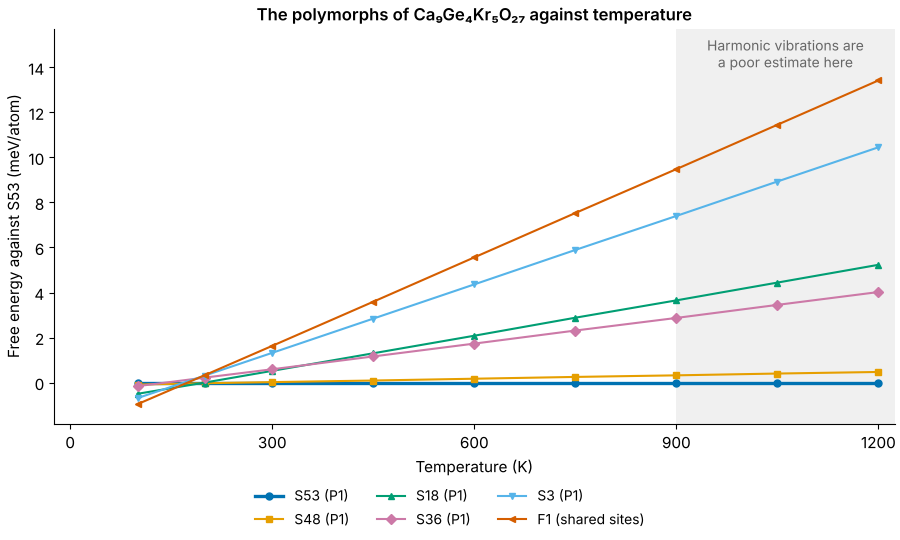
The free energies of the 6 polymorphs that come nearest to the lowest at some temperature up to 900 K, each with harmonic vibrations and any orderings of its own. The lowest is F1 at 100 K, S48 at 200 K and S53 from 300 to 900 K. The next is S48 at 300 K, 0.0 meV/atom higher, and S48 at 900 K, 0.3 meV/atom higher.

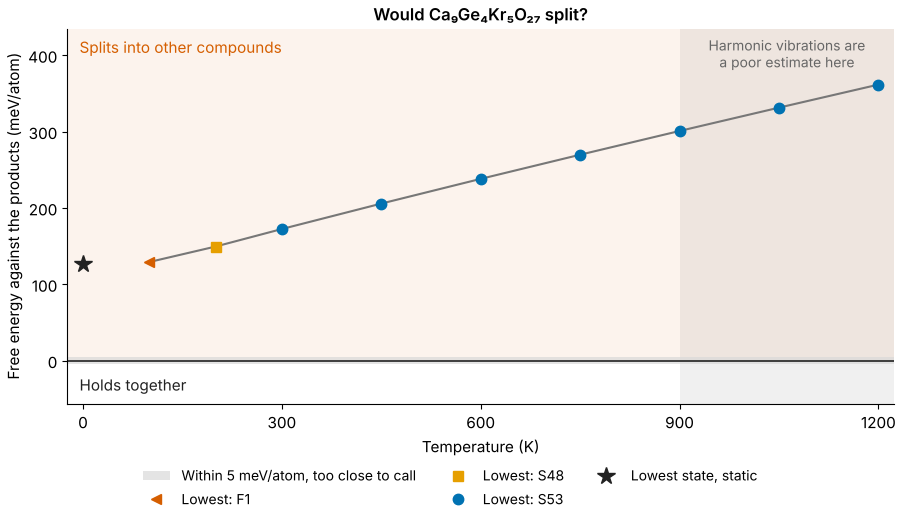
The free energy of the lowest polymorph against the lowest products at each temperature, in the learned potential with harmonic vibrations on both sides. It lies at +172.3 meV/atom at 300 K and +300.7 at 900 K. The products are Ca2GeO4, CaO, Kr gas and O2 gas at 300 K, and the same at 900 K. They form no solid solutions, and nothing is allowed to melt.
